# Inelastic neutron scattering: Na15TaVSbO15, polymorph F1

The nominal charges in Na15TaVSbO15 are Na +1, Ta +5, V +5, Sb +5 and O -2.

The phonons here are calculated in the learned interatomic potential that was used for the structure search.

A neutron that creates a phonon loses that phonon's energy, so the scattering at each momentum transfer Q maps the spectrum. For one mode of angular frequency ω and eigenvector e, the strength is |Σ b·exp(−Q·U·Q/2)·(Q·e)/√m|²·(n + 1)·ħ/(2ω). Σ runs over the primitive cell's N atoms, b is the natural element's coherent scattering length in pymatgen's table, U the atom's mean square displacement, m its mass and n the mode's occupation. The dynamical matrix is taken at Q with the atoms' positions in its phases, so e already holds the phase factor through which the atoms interfere. S(Q, E) is the sum of the strengths in an energy bin, averaged over the directions of Q, and divided by N and by the bin's width. Modes under 0.1 THz are left out.

Polymorph F1's values are those of ordering F1-1 (Cm, 33 atoms) alone. It stands for 100% of the weight at 300 K, which is its own and that of any other orderings that weren't calculated and are assigned to it. It is periodic, so disorder among the sites isn't included.

## Polymorph F1

The phonons are the learned potential's, from a supercell of 396 atoms. In each of 40 shells of Q, 0.25 1/Å thick, 100 vectors were drawn at random. The table gives S(Q, E) in thousandths of fm² per meV and atom, averaged over ranges of Q in 1/Å. Empty rows are skipped. Below the optical modes the scattering comes from few of the vectors, and is the least sure. Warming fills the low modes, but its thermal factor also weakens every one-phonon line, so the warm spectrum can lie under the cold one at high energies.

| Energy (meV) | 20 K, Q 0 to 2 | 20 K, Q 2 to 4 | 20 K, Q 4 to 6 | 20 K, Q 6 to 8 | 20 K, Q 8 to 10 | 300 K, Q 2 to 10 |
| --- | --- | --- | --- | --- | --- | --- |
| 0.0 to 2.6 | 0.1 | 4.5 | 12.8 | 6.2 | 16.7 | 71.6 |
| 2.6 to 5.3 | 0.2 | 7.1 | 10.6 | 24.1 | 36.9 | 88.4 |
| 5.3 to 7.9 | 0.5 | 12.5 | 16.8 | 42.5 | 63.5 | 100.4 |
| 7.9 to 10.5 | 1.8 | 22.7 | 55.2 | 96.2 | 136.1 | 152.1 |
| 10.5 to 13.1 | 1.2 | 15.9 | 38.1 | 66.2 | 97.1 | 96.1 |
| 13.1 to 15.8 | 1.2 | 15.5 | 39.7 | 68.5 | 98.2 | 80.5 |
| 15.8 to 18.4 | 1.1 | 17.4 | 40.8 | 70.9 | 108.0 | 80.2 |
| 18.4 to 21.0 | 1.4 | 18.3 | 45.1 | 79.6 | 115.6 | 79.4 |
| 21.0 to 23.7 | 1.5 | 20.0 | 47.0 | 85.8 | 123.2 | 79.1 |
| 23.7 to 26.3 | 1.7 | 16.9 | 41.1 | 74.1 | 111.7 | 65.9 |
| 26.3 to 28.9 | 1.6 | 12.9 | 31.3 | 56.4 | 86.6 | 48.2 |
| 28.9 to 31.6 | 1.6 | 12.8 | 30.3 | 54.3 | 84.8 | 45.5 |
| 31.6 to 34.2 | 1.6 | 12.7 | 30.1 | 55.1 | 79.4 | 43.0 |
| 34.2 to 36.8 | 1.1 | 7.4 | 18.8 | 33.5 | 47.9 | 25.5 |
| 36.8 to 39.4 | 1.1 | 6.4 | 17.2 | 29.9 | 45.0 | 23.2 |
| 39.4 to 42.1 | 1.2 | 8.1 | 22.2 | 41.4 | 54.7 | 27.4 |
| 42.1 to 44.7 | 1.7 | 9.8 | 26.0 | 45.8 | 64.4 | 29.6 |
| 44.7 to 47.3 | 1.3 | 6.8 | 19.3 | 33.4 | 47.5 | 23.4 |
| 47.3 to 50.0 | 2.0 | 11.7 | 31.1 | 55.9 | 81.9 | 37.9 |
| 50.0 to 52.6 | 1.0 | 6.1 | 16.0 | 28.6 | 40.9 | 19.3 |
| 52.6 to 55.2 | 1.0 | 4.7 | 12.2 | 21.6 | 32.8 | 15.3 |
| 55.2 to 57.9 | 1.5 | 8.2 | 22.4 | 39.0 | 56.4 | 27.3 |
| 57.9 to 60.5 | 0.8 | 3.7 | 10.4 | 18.0 | 27.1 | 12.8 |
| 60.5 to 63.1 | 1.0 | 4.6 | 12.4 | 21.7 | 29.9 | 14.5 |
| 63.1 to 65.7 | 0.8 | 4.0 | 11.4 | 20.2 | 30.3 | 14.0 |
| 65.7 to 68.4 | 0.5 | 2.9 | 8.3 | 14.0 | 21.5 | 9.5 |
| 68.4 to 71.0 | 0.4 | 2.5 | 7.1 | 12.4 | 18.4 | 8.3 |
| 71.0 to 73.6 | 0.4 | 2.4 | 5.8 | 10.3 | 16.3 | 7.2 |
| 73.6 to 76.3 | 0.1 | 0.4 | 1.2 | 2.3 | 3.4 | 1.5 |
| 76.3 to 78.9 | 0.5 | 1.8 | 4.6 | 8.7 | 13.4 | 5.9 |
| 81.5 to 84.2 | 0.1 | 0.9 | 2.6 | 4.4 | 7.2 | 2.9 |
| 84.2 to 86.8 | 0.1 | 0.7 | 1.8 | 3.5 | 5.7 | 2.3 |
| 94.7 to 97.3 | 0.3 | 1.4 | 3.4 | 6.7 | 9.8 | 4.1 |
| 97.3 to 99.9 | 0.1 | 0.7 | 1.6 | 2.9 | 3.9 | 1.4 |
| 99.9 to 102.6 | 0.4 | 2.4 | 6.4 | 11.2 | 16.1 | 6.0 |
| 102.6 to 105.2 | 0.1 | 0.4 | 1.1 | 1.7 | 2.8 | 1.0 |
| 105.2 to 107.8 | 0.1 | 0.9 | 2.2 | 4.0 | 6.1 | 2.1 |
| 107.8 to 110.5 | 0.0 | 0.2 | 0.4 | 0.8 | 1.1 | 0.4 |

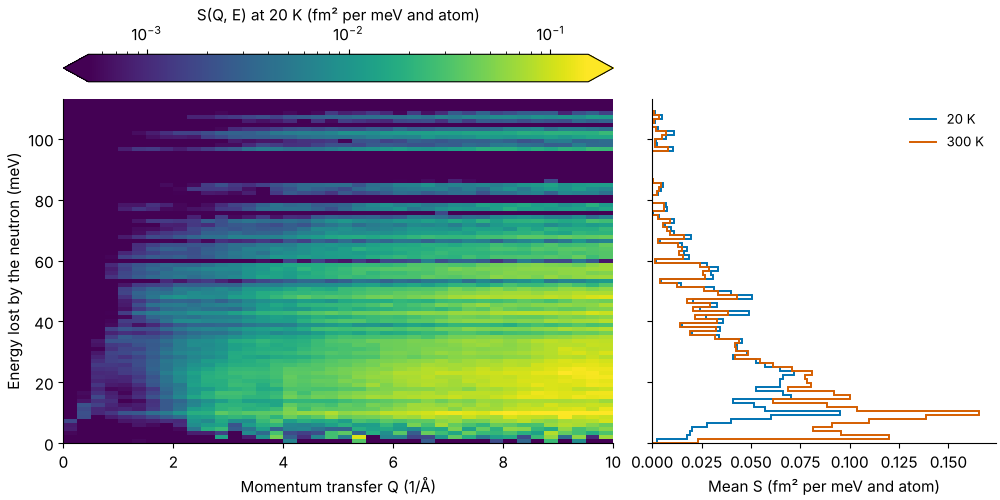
The coherent one-phonon scattering by a powder of F1 at 20 K (left, on a logarithmic scale), and its mean over Q from 2 to 10 1/Å at two temperatures (right). The speckle comes from sampling 100 vectors in each shell of Q.

These are the peaks of the mean spectrum at 20 K. A peak is a bin, 1.31 meV wide, that stands over three combined standard errors above the dip between it and any higher one. The search starts after the first bin that lies wholly above 0.1 THz, and at most the ten highest are listed.

| Energy (meV) | THz | S (fm² per meV and atom) | Standard error of S over ten batches of directions |
| --- | --- | --- | --- |
| 9.9 | 2.38 | 0.0948 | ±0.0025 |
| 15.1 | 3.66 | 0.0702 | ±0.0010 |
| 23.0 | 5.56 | 0.0717 | ±0.0008 |
| 29.6 | 7.15 | 0.0481 | ±0.0005 |
| 33.5 | 8.11 | 0.0455 | ±0.0006 |
| 37.5 | 9.06 | 0.0344 | ±0.0007 |
| 40.1 | 9.70 | 0.0360 | ±0.0008 |
| 42.7 | 10.33 | 0.0490 | ±0.0007 |
| 48.0 | 11.61 | 0.0506 | ±0.0008 |
| 57.2 | 13.83 | 0.0332 | ±0.0006 |

## Limits

As a test, six supercells were drawn from the harmonic phonons' own distribution of displacements, with zero-point motion. This is the rms force that the harmonic constants miss in them, as a share of the whole, at the first of 100, 300 and 600 K where it passes 40%. A large share need not shift an element's mean frequency much.

| T (K) | All atoms of F1 | O | Na | V | Sb | Ta |
| --- | --- | --- | --- | --- | --- | --- |
| 600 | 36% | 38% | 43% | 26% | 25% | 23% |

The bars cover the sampling alone. Incoherent scattering, absorption, scattering by several phonons and the modes' widths are left out, as is which Q and E an instrument can reach. For Na in F1 43% of the rms force isn't harmonic at 600 K, so that element's motion is rough from there. No separate long-range electric term is added to the phonons, so the splitting of longitudinal from transverse optical modes is missing at Γ and rough near it.
